# Isotope shifts of the vibrations: CaCu5P4O16, polymorph F2

The nominal charges in CaCu5P4O16 are Ca +2, Cu +2, P +5 and O -2.

## Ordering F2-1 (P-1)

It stands for 53% of the polymorph at 300 K. Its modes are its own, so what follows isn't averaged with other orderings.

The modes are from r²SCAN+rVV10 with a Hubbard U of 2.56 eV on Cu, in our DFT code. The log of the vibrations tells of the spins and the U.

Changing an isotope changes the masses and leaves the force constants alone, so the shifts show which atoms each line belongs to. The dynamical matrix was built again from the force constants that were calculated for the vibrations at Γ, with each of the elements below in turn given another mass, and modes were paired by the overlap of their eigenvectors. A star marks a pair whose squared overlap is under 0.7, where the new mass mixes neighbouring modes and the shift means little. The masses are physical constants.

| Element | Usual mass (amu) | Substituted mass (amu) |
| --- | --- | --- |
| O | 15.999 | 17.999 |
| Ca | 40.078 | 43.955 |
| Cu | 63.546 | 64.928 |

| cm⁻¹ | Symmetry | O's share (%), and shift with ¹⁸O (cm⁻¹) | Ca's share (%), and shift with ⁴⁴Ca (cm⁻¹) | Cu's share (%), and shift with ⁶⁵Cu (cm⁻¹) |
| --- | --- | --- | --- | --- |
| 34.6 | Ag | 33, -0.70 | 4, -0.07 | 46, -0.17 |
| 39.2 | Au | 35, -0.84 | 9, -0.17 | 39, -0.17 |
| 47.0 | Ag | 34, -0.96 | 2, -0.05 | 48, -0.24 |
| 51.2 | Au | 34, -1.07 | 10, -0.26 | 39, -0.21 |
| 60.7 | Ag | 35, -1.31 | 7, -0.20 | 42, -0.27 |
| 76.5 | Ag | 22, -1.06 | 3, -0.11 | 66, -0.54 |
| 81.3 | Au | 19, -1.07 | 3, -0.11 | 72, -0.63 |
| 81.8 | Au | 23, -1.10 | 4, -0.17 | 65, -0.57 |
| 83.7 | Ag | 31, -1.65 | 1, -0.04 | 56, -0.51 |
| 86.8 | Ag | 21, -1.09 | 2, -0.09 | 70, -0.65 |
| 90.7 | Ag | 26, -1.40 | 1, -0.04 | 65, -0.63 |
| 95.2 | Au | 27, -1.57 | 4, -0.19 | 60, -0.62 |
| 95.8 | Ag | 22, -1.32 | 5, -0.23 | 65, -0.67 |
| 106.6 | Au | 19, -1.23 | 1, -0.07 | 74, -0.85 |
| 113.0 | Au | 31, -2.13 | 20, -1.05 | 40, -0.49 |
| 118.4 | Au | 47, -3.22 | 4, -0.23 | 39, -0.50 |
| 120.1 | Ag | 40, -2.82 | 12, -0.72 | 41, -0.52 |
| 123.0 | Ag | 33, -2.51 | 5, -0.27 | 52, -0.68 |
| 126.9 | Au | 28, -2.16 | 4, -0.23 | 59, -0.81 |
| 129.8 | Ag | 30, -2.43 | 2, -0.13 | 59, -0.82 |
| 133.7 | Au | 29, -2.42 | 1, -0.04 | 64, -0.92 |
| 140.5 | Au | 56, -4.46 | 3, -0.20 | 29, -0.44 |
| 141.6 | Ag | 41, -3.53 | 2, -0.14 | 49, -0.76 |
| 146.2 | Ag | 45, -3.93 | 15, -1.05 | 27, -0.43 |
| 156.4 | Au | 23, -2.24 | 7, -0.52 | 61, -1.02 |
| 157.4 | Ag | 43, -4.07 | 2, -0.15 | 47, -0.79 |
| 158.4 | Au | 67, -6.17 | 6, -0.46 | 23, -0.39 |
| 167.5 | Ag | 37, -3.77 | 8, -0.64 | 43, -0.78 |
| 170.8 | Ag | 58, -5.90 | 9, -0.80 | 22, -0.41 |
| 175.4 | Au | 63, -6.52 | 4, -0.35 | 28, -0.53 |
| 179.9 | Ag | 44, -4.70 | 14, -1.19 | 34, -0.65 |
| 184.4 | Au | 69, -7.52 | 7, -0.70 | 14, -0.28 |
| 193.4 | Ag | 57, -7.49 | 2, -0.22 | 34, -0.73 |
| 195.7 | Ag | 62, -6.50 | 6, -0.68 | 28, -0.59 |
| 199.6 | Ag | 33, -4.06 | 7, -0.63 | 55, -1.16 |
| 201.2 | Au | 46, -6.16 | 6, -0.79 | 41, -0.93 |
| 203.8 | Au | 27, -3.65 | 7, -0.66 | 63, -1.37 |
| 209.3 | Ag | 49, -6.48 | 12, -1.34 | 29, -0.64 |
| 210.3 | Au | 44, -5.77 | 18, -1.88 | 29, -0.69 |
| 213.8 | Au | 63, -6.88 | 8, -0.67 | 25, -0.55 |
| 218.7 | Ag | 68, -7.65 | 9, -0.93 | 17, -0.39 |
| 220.7 | Au | 25, -3.38 | 21, -1.89 | 43, -1.01 |
| 225.3 | Ag | 31, -5.32* | 28, -3.07 | 35, -0.87 |
| 231.7 | Ag | 68, -7.87* | 11, -0.90 | 11, -0.26 |
| 239.2 | Au | 71, -9.86 | 6, -0.71 | 9, -0.24 |
| 244.3 | Ag | 65, -10.22 | 5, -1.74* | 10, -0.32 |
| 245.8 | Au | 68, -9.78 | 4, -0.44 | 5, -0.13 |
| 247.0 | Ag | 32, -5.53* | 27, -1.86* | 32, -0.83 |
| 253.6 | Au | 71, -12.24* | 2, -0.33 | 24, -0.74 |
| 255.2 | Au | 67, -8.43* | 6, -0.66 | 21, -0.50 |
| 255.7 | Ag | 53, -7.15* | 5, -0.48 | 33, -0.90 |
| 256.9 | Au | 67, -10.41* | 1, -0.08 | 28, -0.77 |
| 256.9 | Ag | 71, -10.16* | 5, -0.51 | 18, -0.49 |
| 262.7 | Ag | 65, -9.77 | 3, -0.33 | 24, -0.66 |
| 264.8 | Au | 59, -8.68 | 7, -0.89 | 23, -0.64 |
| 273.8 | Au | 62, -10.04 | 9, -1.27 | 23, -0.68 |
| 274.7 | Ag | 70, -10.91 | 6, -0.65 | 15, -0.44 |
| 277.7 | Ag | 57, -8.91 | 3, -0.39 | 24, -0.71 |
| 278.6 | Au | 60, -9.40 | 23, -3.36 | 12, -0.37 |
| 281.0 | Au | 51, -7.40 | 10, -0.69 | 31, -0.87 |
| 283.0 | Ag | 62, -9.91 | 4, -0.55 | 25, -0.76 |
| 294.0 | Au | 48, -7.86 | 17, -1.94 | 28, -0.86 |
| 302.3 | Ag | 46, -8.16 | 29, -4.27 | 16, -0.52 |
| 313.7 | Au | 44, -8.15 | 10, -1.47 | 37, -1.26 |
| 316.7 | Ag | 56, -10.00 | 13, -1.63 | 15, -0.51 |
| 322.4 | Ag | 46, -9.04 | 6, -0.55 | 37, -1.27 |
| 328.1 | Au | 64, -12.26 | 6, -0.90 | 16, -0.55 |
| 336.2 | Ag | 62, -11.77 | 0, -0.03 | 26, -0.91 |
| 344.0 | Au | 49, -9.96 | 15, -2.04 | 25, -0.91 |
| 367.2 | Au | 65, -13.49 | 0, -0.05 | 21, -0.83 |
| 367.5 | Ag | 66, -14.15 | 0, -0.01 | 21, -0.82 |
| 374.1 | Au | 66, -16.48* | 2, -0.29 | 19, -0.88 |
| 374.7 | Au | 67, -12.98* | 1, -0.16 | 19, -0.65 |
| 375.8 | Ag | 66, -16.52* | 1, -0.18 | 20, -0.85 |
| 379.4 | Ag | 76, -14.92* | 2, -0.32 | 16, -0.62 |
| 388.3 | Au | 76, -17.41 | 1, -0.24 | 11, -0.45 |
| 388.6 | Ag | 90, -20.38 | 1, -0.10 | 4, -0.20 |
| 392.0 | Au | 80, -17.71* | 8, -1.29 | 2, -0.08 |
| 394.8 | Ag | 75, -17.02 | 1, -0.24 | 11, -0.49 |
| 396.8 | Au | 89, -19.33 | 3, -0.38 | 3, -0.12 |
| 399.5 | Ag | 78, -19.46* | 2, -0.69 | 12, -0.56 |
| 400.9 | Ag | 65, -13.07* | 6, -0.75 | 19, -0.81 |
| 401.0 | Au | 76, -17.34 | 0, -0.01 | 16, -0.65 |
| 405.7 | Ag | 62, -13.35 | 7, -0.93 | 20, -0.77 |
| 410.2 | Au | 57, -14.30 | 0, -0.01 | 28, -1.22 |
| 419.4 | Ag | 83, -19.89 | 2, -0.27 | 7, -0.33 |
| 422.4 | Au | 81, -18.24 | 1, -0.10 | 9, -0.37 |
| 439.5 | Ag | 82, -20.60 | 0, -0.02 | 7, -0.34 |
| 442.2 | Au | 86, -21.69 | 0, -0.01 | 3, -0.13 |
| 491.5 | Ag | 87, -24.66 | 0, -0.04 | 3, -0.14 |
| 494.4 | Au | 88, -24.94 | 1, -0.23 | 2, -0.13 |
| 501.3 | Ag | 87, -24.98 | 0, -0.02 | 4, -0.23 |
| 506.3 | Au | 89, -25.75 | 0, -0.06 | 5, -0.27 |
| 513.8 | Ag | 76, -22.54 | 0, 0.00 | 2, -0.12 |
| 514.2 | Au | 74, -22.12 | 0, -0.02 | 4, -0.20 |
| 533.6 | Ag | 76, -23.63 | 0, -0.06 | 3, -0.17 |
| 536.1 | Au | 74, -23.06 | 0, -0.04 | 3, -0.19 |
| 545.1 | Au | 81, -26.05 | 0, -0.06 | 1, -0.03 |
| 545.1 | Ag | 84, -26.47 | 0, -0.06 | 1, -0.08 |
| 550.7 | Au | 77, -24.01 | 0, -0.03 | 2, -0.12 |
| 554.5 | Ag | 80, -25.06 | 0, 0.00 | 4, -0.21 |
| 558.9 | Ag | 76, -24.52 | 0, -0.03 | 2, -0.11 |
| 559.4 | Au | 77, -24.56 | 0, -0.03 | 5, -0.28 |
| 567.6 | Au | 78, -25.43 | 0, -0.12 | 2, -0.14 |
| 567.8 | Ag | 75, -24.31 | 0, -0.06 | 3, -0.18 |
| 601.9 | Au | 80, -27.54 | 0, -0.12 | 2, -0.15 |
| 602.2 | Ag | 82, -28.66 | 0, -0.11 | 1, -0.04 |
| 607.1 | Ag | 86, -29.83 | 0, -0.01 | 1, -0.07 |
| 608.9 | Au | 85, -30.00 | 0, -0.08 | 1, -0.10 |
| 610.9 | Au | 84, -29.44 | 0, -0.12 | 2, -0.13 |
| 621.3 | Ag | 79, -28.39 | 0, 0.00 | 3, -0.19 |
| 623.9 | Au | 83, -29.71 | 0, -0.10 | 3, -0.17 |
| 627.4 | Ag | 83, -30.49 | 0, -0.07 | 3, -0.20 |
| 629.1 | Au | 76, -27.48 | 0, -0.09 | 3, -0.22 |
| 629.9 | Ag | 79, -28.10 | 1, -0.17 | 3, -0.22 |
| 645.4 | Ag | 80, -29.59 | 0, 0.00 | 2, -0.15 |
| 649.5 | Au | 78, -29.18 | 0, -0.10 | 2, -0.17 |
| 653.8 | Au | 77, -28.75* | 0, -0.05 | 4, -0.28 |
| 654.2 | Ag | 78, -29.33 | 0, -0.05 | 2, -0.16 |
| 655.5 | Au | 83, -31.14* | 0, -0.01 | 6, -0.42 |
| 661.1 | Ag | 81, -30.49 | 0, 0.00 | 7, -0.49 |
| 917.8 | Au | 78, -43.02 | 0, -0.06 | 0, -0.03 |
| 929.0 | Ag | 90, -48.90 | 0, -0.01 | 1, -0.05 |
| 930.8 | Au | 92, -49.57 | 0, 0.00 | 1, -0.06 |
| 942.3 | Ag | 66, -32.56 | 0, 0.00 | 0, -0.01 |
| 946.1 | Ag | 91, -50.68* | 0, -0.01 | 0, -0.04 |
| 946.3 | Au | 92, -50.65 | 0, 0.00 | 0, -0.03 |
| 947.5 | Au | 66, -33.24 | 0, 0.00 | 0, -0.02 |
| 948.8 | Ag | 93, -52.36* | 0, 0.00 | 0, -0.03 |
| 949.4 | Au | 91, -51.83 | 0, -0.03 | 0, -0.02 |
| 950.2 | Ag | 94, -52.08 | 0, -0.01 | 0, -0.01 |
| 959.9 | Au | 82, -41.95 | 0, -0.01 | 0, -0.02 |
| 987.4 | Au | 68, -36.76 | 0, 0.00 | 0, -0.01 |
| 987.9 | Ag | 69, -37.48 | 0, 0.00 | 0, -0.01 |
| 991.8 | Ag | 63, -34.64 | 0, 0.00 | 0, -0.01 |
| 992.2 | Au | 63, -34.69 | 0, 0.00 | 0, -0.01 |
| 996.7 | Ag | 61, -34.14 | 0, 0.00 | 0, -0.02 |
| 1000.9 | Au | 64, -35.48 | 0, 0.00 | 0, -0.01 |
| 1004.2 | Ag | 68, -37.70 | 0, 0.00 | 0, -0.03 |
| 1008.9 | Au | 64, -35.76 | 0, 0.00 | 0, -0.01 |
| 1009.7 | Ag | 64, -35.71 | 0, 0.00 | 0, -0.01 |
| 1012.7 | Ag | 64, -35.93 | 0, 0.00 | 0, -0.02 |
| 1012.9 | Au | 64, -35.94 | 0, 0.00 | 0, -0.02 |
| 1047.7 | Au | 58, -33.80 | 0, -0.01 | 0, -0.01 |
| 1057.2 | Ag | 58, -33.91 | 0, -0.05 | 0, 0.00 |
| 1086.5 | Au | 59, -36.04 | 0, -0.02 | 0, -0.01 |
| 1098.7 | Ag | 59, -36.30 | 0, -0.01 | 0, 0.00 |
| 1101.5 | Ag | 59, -36.43 | 0, -0.04 | 0, -0.01 |
| 1101.6 | Au | 59, -36.26 | 0, 0.00 | 0, -0.01 |
| 1104.9 | Au | 59, -36.27 | 0, -0.02 | 0, -0.01 |
| 1119.9 | Ag | 59, -37.23 | 0, 0.00 | 0, -0.01 |
| 1123.5 | Au | 59, -37.14 | 0, -0.02 | 0, -0.02 |
| 1128.6 | Ag | 59, -37.17 | 0, -0.05 | 0, -0.02 |

For a small change of mass, or a mode that the element dominates, and unless the mode mixes with a near one of its own symmetry, a shift is close to ω[√(1 − s(1 − m/m′)) − 1], where m and m′ are the two masses and s is the element's share of the kinetic energy. That is exact for a diatomic molecule, and for any mode to first order in the change of mass. For the mode at 950 cm⁻¹ (Ag) with ¹⁸O that is 950.2 × [√(1 − 0.941 × 0.1111) − 1] = -51.07 cm⁻¹, against -52.08 from the whole matrix. The shifts are harmonic, and leave out the change of volume and the disorder of a mixture of isotopes.

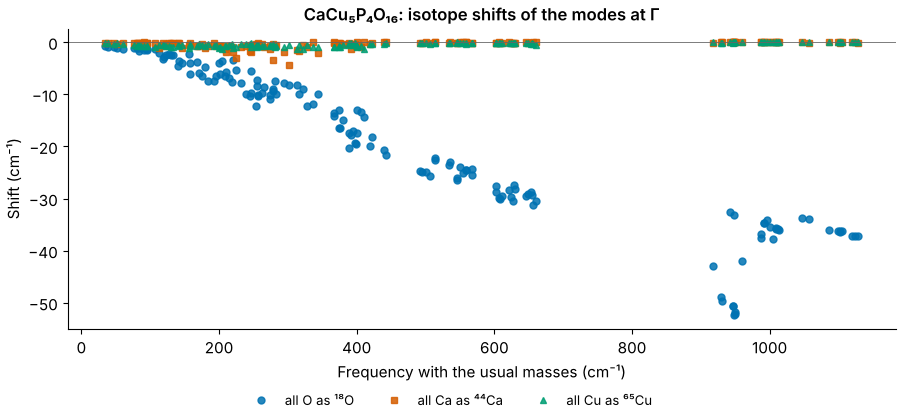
How far each real mode at Γ of ordering F2-1 (P-1) moves when all atoms of one element are given another isotope's mass.

## Ordering F2-2 (P1)

It stands for 45% of the polymorph at 300 K. Its modes are its own, so what follows isn't averaged with other orderings.

The modes are from r²SCAN+rVV10 with a Hubbard U of 2.56 eV on Cu, in our DFT code. The log of the vibrations tells of the spins and the U.

Changing an isotope changes the masses and leaves the force constants alone, so the shifts show which atoms each line belongs to. The dynamical matrix was built again from the force constants that were calculated for the vibrations at Γ, with each of the elements below in turn given another mass, and modes were paired by the overlap of their eigenvectors. A star marks a pair whose squared overlap is under 0.7, where the new mass mixes neighbouring modes and the shift means little. The masses are physical constants.

| Element | Usual mass (amu) | Substituted mass (amu) |
| --- | --- | --- |
| O | 15.999 | 17.999 |
| Ca | 40.078 | 43.955 |
| Cu | 63.546 | 64.928 |

| cm⁻¹ | Symmetry | O's share (%), and shift with ¹⁸O (cm⁻¹) | Ca's share (%), and shift with ⁴⁴Ca (cm⁻¹) | Cu's share (%), and shift with ⁶⁵Cu (cm⁻¹) |
| --- | --- | --- | --- | --- |
| 32.7 | A | 36, -0.70 | 0, 0.00 | 47, -0.16 |
| 33.6 | A | 34, -0.70 | 11, -0.19 | 38, -0.14 |
| 46.6 | A | 34, -0.96 | 1, -0.03 | 49, -0.25 |
| 50.3 | A | 34, -1.04 | 9, -0.21 | 41, -0.22 |
| 59.3 | A | 33, -1.18 | 8, -0.24 | 44, -0.28 |
| 78.4 | A | 28, -1.33 | 2, -0.07 | 58, -0.49 |
| 83.0 | A | 20, -1.09 | 3, -0.12 | 70, -0.63 |
| 84.3 | A | 22, -1.13 | 3, -0.14 | 68, -0.62 |
| 84.8 | A | 25, -1.29 | 3, -0.14 | 63, -0.57 |
| 91.1 | A | 23, -1.26 | 1, -0.06 | 68, -0.66 |
| 92.8 | A | 26, -1.51 | 2, -0.09 | 63, -0.63 |
| 104.9 | A | 22, -1.51 | 3, -0.16 | 68, -0.77 |
| 106.9 | A | 22, -1.51 | 4, -0.20 | 67, -0.77 |
| 111.8 | A | 20, -1.31 | 1, -0.05 | 73, -0.88 |
| 116.0 | A | 28, -2.04 | 17, -0.99 | 44, -0.55 |
| 119.3 | A | 26, -1.86 | 5, -0.31 | 60, -0.77 |
| 125.2 | A | 33, -2.54 | 3, -0.16 | 53, -0.72 |
| 130.3 | A | 27, -2.20 | 11, -0.75 | 54, -0.76 |
| 131.6 | A | 23, -1.84 | 1, -0.04 | 72, -1.01 |
| 132.7 | A | 46, -3.82 | 9, -0.61 | 33, -0.48 |
| 138.2 | A | 48, -3.77 | 3, -0.23 | 36, -0.53 |
| 141.8 | A | 54, -4.38 | 3, -0.20 | 32, -0.49 |
| 143.8 | A | 43, -3.70 | 11, -0.80 | 34, -0.52 |
| 152.2 | A | 27, -2.62 | 21, -1.45 | 45, -0.73 |
| 157.6 | A | 35, -3.29 | 3, -0.21 | 50, -0.85 |
| 159.7 | A | 47, -4.50 | 2, -0.12 | 42, -0.71 |
| 164.4 | A | 33, -3.31 | 20, -1.49 | 38, -0.66 |
| 166.1 | A | 63, -6.00 | 2, -0.16 | 32, -0.56 |
| 174.5 | A | 59, -6.15 | 7, -0.59 | 24, -0.45 |
| 178.2 | A | 54, -5.84 | 3, -0.26 | 36, -0.70 |
| 178.8 | A | 50, -5.39 | 4, -0.33 | 35, -0.69 |
| 186.8 | A | 48, -5.48 | 12, -1.10 | 34, -0.70 |
| 193.0 | A | 71, -8.48 | 2, -0.37 | 24, -0.50 |
| 194.9 | A | 72, -8.47 | 4, -0.39 | 21, -0.45 |
| 195.1 | A | 60, -6.75 | 10, -0.88 | 16, -0.34 |
| 201.3 | A | 44, -5.12 | 5, -0.43 | 45, -0.96 |
| 201.8 | A | 34, -4.09 | 4, -0.41 | 56, -1.21 |
| 211.0 | A | 36, -4.09 | 5, -0.57 | 53, -1.21 |
| 212.2 | A | 53, -7.43 | 8, -0.87 | 30, -0.66 |
| 214.8 | A | 54, -6.42 | 8, -0.83 | 34, -0.78 |
| 219.4 | A | 42, -5.50 | 15, -1.58 | 35, -0.81 |
| 225.4 | A | 34, -4.83 | 20, -2.29 | 41, -1.00 |
| 231.3 | A | 61, -8.03 | 18, -1.95 | 12, -0.29 |
| 235.7 | A | 66, -8.99 | 11, -1.19 | 14, -0.36 |
| 238.7 | A | 76, -10.38 | 9, -1.00 | 8, -0.21 |
| 244.3 | A | 37, -5.78 | 28, -3.12 | 29, -0.78 |
| 248.0 | A | 74, -10.80 | 2, -0.25 | 5, -0.15 |
| 253.1 | A | 65, -11.07 | 11, -1.91* | 13, -0.36 |
| 253.9 | A | 53, -8.76* | 11, -1.55 | 29, -0.77 |
| 255.0 | A | 61, -8.37* | 21, -1.76* | 8, -0.22 |
| 256.1 | A | 67, -9.64* | 3, -0.35 | 24, -0.67 |
| 258.3 | A | 59, -8.00 | 6, -0.57 | 31, -0.85 |
| 258.6 | A | 54, -7.12 | 4, -0.37 | 35, -0.96 |
| 264.9 | A | 64, -10.05 | 16, -1.74 | 11, -0.32 |
| 266.8 | A | 61, -8.94 | 10, -1.00 | 28, -0.78 |
| 272.9 | A | 57, -8.86 | 10, -1.10 | 26, -0.76 |
| 276.9 | A | 67, -9.86 | 4, -0.37 | 25, -0.73 |
| 277.6 | A | 53, -8.45 | 11, -1.19 | 20, -0.60 |
| 282.4 | A | 63, -10.18 | 10, -1.27 | 22, -0.65 |
| 284.5 | A | 53, -8.27 | 17, -2.16 | 19, -0.58 |
| 289.4 | A | 47, -7.61 | 17, -1.96 | 21, -0.67 |
| 296.0 | A | 75, -12.85 | 1, -0.10 | 5, -0.17 |
| 311.1 | A | 41, -7.98 | 5, -0.56 | 43, -1.47 |
| 312.2 | A | 51, -9.48 | 14, -1.92 | 25, -0.82 |
| 316.7 | A | 56, -9.95 | 5, -0.60 | 25, -0.82 |
| 327.4 | A | 61, -11.56 | 4, -0.52 | 19, -0.66 |
| 337.4 | A | 61, -11.70 | 1, -0.16 | 23, -0.82 |
| 342.4 | A | 39, -8.05 | 7, -1.06 | 39, -1.44 |
| 349.5 | A | 59, -12.12 | 6, -0.96 | 21, -0.78 |
| 363.3 | A | 81, -16.86 | 2, -0.25 | 8, -0.29 |
| 365.7 | A | 71, -15.16 | 0, -0.07 | 21, -0.84 |
| 369.9 | A | 64, -13.54 | 0, -0.01 | 22, -0.86 |
| 375.0 | A | 70, -15.05 | 3, -0.43 | 17, -0.69 |
| 378.7 | A | 56, -12.83 | 3, -0.46 | 24, -0.97 |
| 378.9 | A | 55, -12.12 | 1, -0.17 | 29, -1.15 |
| 385.7 | A | 84, -19.10 | 3, -0.58 | 4, -0.19 |
| 387.7 | A | 90, -20.21 | 0, -0.06 | 6, -0.27 |
| 392.9 | A | 61, -15.31* | 6, -1.09 | 21, -0.88 |
| 393.2 | A | 78, -18.14 | 3, -0.89 | 9, -0.38 |
| 395.8 | A | 75, -16.36 | 11, -1.40 | 4, -0.17 |
| 398.5 | A | 67, -15.57* | 4, -0.58 | 19, -0.86 |
| 400.7 | A | 66, -13.36 | 1, -0.12 | 24, -0.91 |
| 402.8 | A | 70, -14.90 | 0, -0.04 | 22, -0.90 |
| 408.0 | A | 68, -15.56 | 0, -0.08 | 22, -0.94 |
| 418.6 | A | 91, -20.80 | 0, -0.07 | 3, -0.13 |
| 422.4 | A | 91, -22.17 | 1, -0.13 | 3, -0.11 |
| 431.7 | A | 85, -20.86 | 1, -0.19 | 6, -0.26 |
| 436.1 | A | 85, -21.05 | 3, -0.46 | 4, -0.20 |
| 443.0 | A | 88, -22.24 | 1, -0.15 | 2, -0.09 |
| 490.6 | A | 86, -24.33 | 0, -0.02 | 5, -0.27 |
| 495.4 | A | 86, -24.32 | 1, -0.17 | 4, -0.21 |
| 502.5 | A | 89, -25.61 | 1, -0.30 | 3, -0.15 |
| 509.5 | A | 89, -26.07 | 1, -0.15 | 5, -0.25 |
| 512.9 | A | 75, -22.52 | 0, -0.04 | 3, -0.15 |
| 516.0 | A | 74, -22.08 | 0, -0.02 | 3, -0.16 |
| 516.2 | A | 79, -23.50 | 0, -0.05 | 2, -0.13 |
| 521.4 | A | 73, -21.99 | 0, -0.03 | 3, -0.17 |
| 549.2 | A | 75, -23.80 | 0, -0.03 | 0, -0.03 |
| 551.5 | A | 79, -25.15 | 0, -0.01 | 2, -0.14 |
| 555.1 | A | 80, -25.38 | 0, -0.05 | 2, -0.14 |
| 556.1 | A | 81, -25.71 | 0, 0.00 | 6, -0.37 |
| 558.6 | A | 80, -25.45 | 0, -0.01 | 3, -0.19 |
| 562.9 | A | 79, -25.39 | 1, -0.22 | 4, -0.21 |
| 564.9 | A | 82, -26.52 | 0, -0.01 | 2, -0.09 |
| 566.8 | A | 75, -24.53 | 1, -0.14 | 2, -0.14 |
| 595.8 | A | 80, -27.90 | 1, -0.13 | 2, -0.12 |
| 596.3 | A | 83, -28.60 | 0, -0.09 | 1, -0.04 |
| 598.1 | A | 80, -26.98 | 0, -0.02 | 2, -0.10 |
| 607.2 | A | 86, -30.05 | 0, 0.00 | 1, -0.07 |
| 615.8 | A | 84, -29.94 | 1, -0.18 | 1, -0.08 |
| 618.5 | A | 81, -28.87 | 0, -0.01 | 3, -0.17 |
| 623.9 | A | 81, -29.18 | 0, -0.03 | 3, -0.20 |
| 626.6 | A | 85, -30.69 | 0, -0.12 | 4, -0.27 |
| 632.4 | A | 76, -27.70 | 0, -0.05 | 2, -0.16 |
| 632.9 | A | 76, -28.08 | 0, -0.04 | 3, -0.23 |
| 635.8 | A | 80, -28.90 | 0, -0.10 | 4, -0.30 |
| 636.5 | A | 79, -29.04 | 0, -0.04 | 2, -0.13 |
| 644.9 | A | 78, -28.94 | 0, -0.05 | 2, -0.16 |
| 647.2 | A | 77, -28.69 | 0, -0.04 | 2, -0.16 |
| 650.1 | A | 77, -28.92 | 0, -0.04 | 4, -0.25 |
| 656.0 | A | 82, -30.55 | 0, -0.01 | 7, -0.45 |
| 927.1 | A | 78, -43.79 | 0, -0.02 | 0, -0.02 |
| 935.3 | A | 94, -51.01 | 0, -0.02 | 0, -0.02 |
| 938.7 | A | 93, -51.14 | 0, 0.00 | 0, -0.03 |
| 939.6 | A | 93, -50.66 | 0, -0.02 | 1, -0.05 |
| 947.6 | A | 88, -49.49 | 0, -0.01 | 0, -0.03 |
| 948.3 | A | 87, -49.80 | 0, -0.01 | 0, -0.02 |
| 952.4 | A | 65, -33.45 | 0, 0.00 | 0, -0.01 |
| 954.8 | A | 64, -31.86* | 0, 0.00 | 0, -0.01 |
| 957.5 | A | 91, -51.43 | 0, -0.01 | 0, -0.05 |
| 958.5 | A | 94, -52.71 | 0, -0.01 | 0, -0.01 |
| 962.7 | A | 83, -42.50* | 0, 0.00 | 0, -0.02 |
| 985.6 | A | 68, -36.69 | 0, -0.01 | 0, -0.01 |
| 989.0 | A | 71, -37.69 | 0, -0.01 | 0, -0.01 |
| 991.0 | A | 70, -37.39 | 0, -0.01 | 0, -0.02 |
| 999.9 | A | 63, -34.83 | 0, 0.00 | 0, -0.01 |
| 1000.2 | A | 62, -34.79 | 0, 0.00 | 0, -0.01 |
| 1001.8 | A | 64, -35.64 | 0, 0.00 | 0, -0.01 |
| 1009.2 | A | 63, -35.00 | 0, 0.00 | 0, 0.00 |
| 1014.9 | A | 64, -35.83 | 0, 0.00 | 0, -0.01 |
| 1017.2 | A | 66, -37.04 | 0, -0.01 | 0, -0.02 |
| 1024.6 | A | 65, -36.99 | 0, -0.01 | 0, -0.02 |
| 1028.0 | A | 60, -34.56 | 0, 0.00 | 0, -0.01 |
| 1047.8 | A | 61, -35.45 | 0, -0.04 | 0, -0.01 |
| 1055.2 | A | 59, -35.10 | 0, -0.07 | 0, 0.00 |
| 1074.7 | A | 57, -34.21 | 0, -0.01 | 0, -0.01 |
| 1077.0 | A | 58, -34.84 | 0, 0.00 | 0, -0.01 |
| 1089.4 | A | 58, -35.23 | 0, -0.08 | 0, -0.01 |
| 1093.1 | A | 59, -36.01 | 0, -0.05 | 0, -0.01 |
| 1102.6 | A | 59, -36.26 | 0, 0.00 | 0, -0.01 |
| 1115.5 | A | 59, -36.61 | 0, 0.00 | 0, -0.02 |
| 1122.8 | A | 59, -37.36 | 0, -0.01 | 0, -0.02 |
| 1125.0 | A | 59, -36.99 | 0, -0.03 | 0, -0.02 |

For a small change of mass, or a mode that the element dominates, and unless the mode mixes with a near one of its own symmetry, a shift is close to ω[√(1 − s(1 − m/m′)) − 1], where m and m′ are the two masses and s is the element's share of the kinetic energy. That is exact for a diatomic molecule, and for any mode to first order in the change of mass. For the mode at 958 cm⁻¹ (A) with ¹⁸O that is 958.5 × [√(1 − 0.937 × 0.1111) − 1] = -51.27 cm⁻¹, against -52.71 from the whole matrix. The shifts are harmonic, and leave out the change of volume and the disorder of a mixture of isotopes.

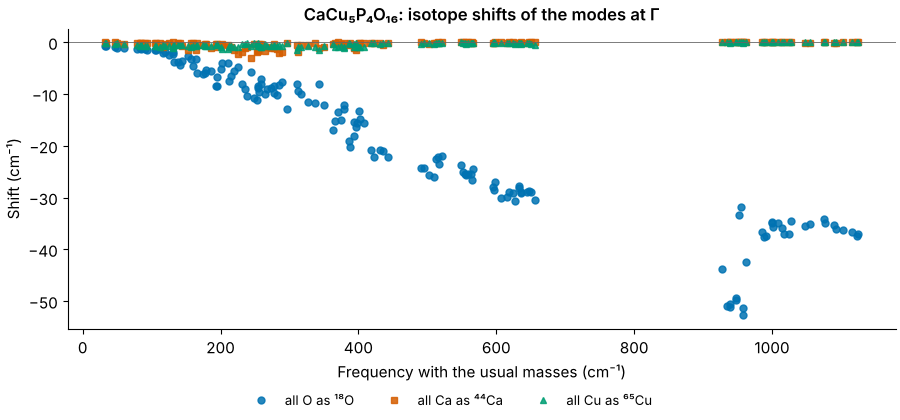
How far each real mode at Γ of ordering F2-2 (P1) moves when all atoms of one element are given another isotope's mass.
